# Work function: Ta5Sb4As5Se8N18, polymorph S3

The slabs' levels are VASP's, in r²SCAN+rVV10.

The nominal charges in Ta5Sb4As5Se8N18 are Ta +5, Sb +5, As +5, Se -2 and N -3.

## Set-up

The slabs are cut from polymorph S3, as DFT relaxed it. The slabs are those of the surface energies, with the same indices.

As it is calculated here, without spin or U, the crystal is a metal, so it has a work function and no band edges. That is the energy from the Fermi level to the vacuum just outside a face.

## The (012) face

The slab has 80 atoms in 2 repeats of the crystal, and as cut is 20.3 Å thick. No thicker one was run in DFT.

This is VASP's electrostatic energy of an electron, averaged over planes, on the slab's own zero. Each pair is a height above the slab's middle in Å and the energy in eV.

```
−17.12 3.311; −16.62 3.312; −16.12 3.312; −15.62 3.312; −15.12 3.312; −14.62 3.312; −14.12 3.312; −13.62 3.312; −13.12 3.310; −12.62 3.305; −12.12 3.283; −11.62 3.188; −11.12 2.815; −10.62 1.714; −10.12 0.159; −9.62 −0.410; −9.12 0.735; −8.62 1.199; −8.12 1.440; −7.62 1.216; −7.12 0.860; −6.62 0.089; −6.12 −3.632; −5.62 −4.613; −5.12 −4.749; −4.62 −2.633; −4.12 −1.021; −3.62 −2.309; −3.12 −5.138; −2.62 −8.658; −2.12 −7.634; −1.62 −5.031; −1.12 −1.205; −0.62 −1.676; −0.12 −5.471; 0.38 −6.703; 0.88 −4.665; 1.38 −2.261; 1.88 −1.435; 2.38 −3.708; 2.88 −5.339; 3.38 −6.353; 3.88 −1.704; 4.38 −0.316; 4.88 −2.111; 5.38 −7.022; 5.88 −8.195; 6.38 −4.449; 6.88 0.015; 7.38 1.826; 7.88 −0.521; 8.38 −3.181; 8.88 −2.427; 9.38 −0.859; 9.88 1.539; 10.38 2.646; 10.88 3.588; 11.38 4.071; 11.88 4.171; 12.38 4.192; 12.88 4.196; 13.38 4.197; 13.88 4.198; 14.38 4.198; 14.88 4.198; 15.38 4.198; 15.88 4.199; 16.38 4.199; 16.88 4.199
```

The vacuum level, read 1.5 Å from the cell's edge, is 3.312 eV below the slab and 4.199 above it. It changes by 0.001 eV over the next 0.7 Å inward.

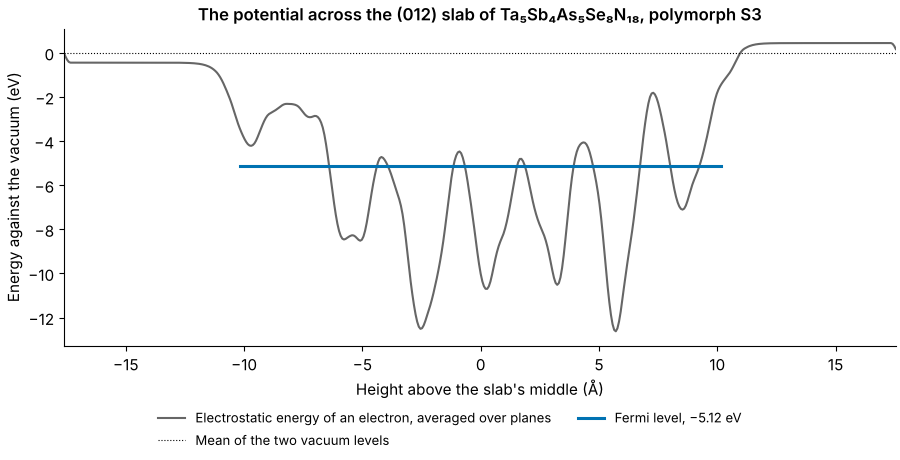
The potential across the (012) slab in r²SCAN+rVV10, with its Fermi level. The step at the cell's edge is the dipole correction.

At each point of the relaxation the driver returned the mean vacuum level and the Fermi level, in eV.

| Point | Vacuum | Fermi level | Difference |
| --- | --- | --- | --- |
| 1 | 3.751 | −1.283 | 5.034 |
| 2 | 3.759 | −1.335 | 5.094 |
| 3 | 3.755 | −1.361 | 5.116 |

```
 E-fermi :  -1.3611     XC(G=0):  -4.7038     alpha+bet : -3.9639
```

The slab's Fermi level is −1.361 eV, so its work function is 4.67 and 5.56 eV below and above.

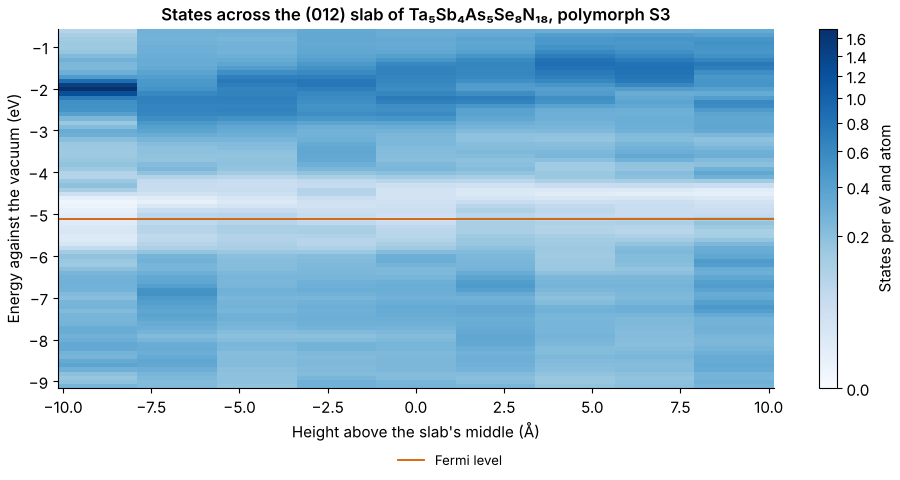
The density of states in slices across the (012) slab in r²SCAN+rVV10, counting only what lies within the atoms' spheres, with each atom shared between its two nearest slices. It comes from a 9×1×1 mesh with each level broadened by a Gaussian of 0.1 eV, so edges are blurred and a wide band can show false dips. The colour scale is stretched at its low end, so that faint states show.

## The (010) face

The slab has 80 atoms in 2 repeats of the crystal, and as cut is 22.5 Å thick. No thicker one was run in DFT.

This is VASP's electrostatic energy of an electron, averaged over planes, on the slab's own zero. Each pair is a height above the slab's middle in Å and the energy in eV.

```
−18.22 4.939; −17.72 4.939; −17.22 4.940; −16.72 4.940; −16.22 4.940; −15.72 4.941; −15.22 4.941; −14.72 4.942; −14.22 4.943; −13.72 4.941; −13.22 4.928; −12.72 4.857; −12.22 4.539; −11.72 3.349; −11.22 2.785; −10.72 1.941; −10.22 −0.823; −9.72 −5.417; −9.22 −6.621; −8.72 −3.018; −8.22 −1.419; −7.72 −3.254; −7.22 −4.221; −6.72 −1.953; −6.22 −2.046; −5.72 −2.800; −5.22 −1.738; −4.72 −2.932; −4.22 −6.441; −3.72 −6.259; −3.22 −2.423; −2.72 −0.676; −2.22 −2.813; −1.72 −4.565; −1.22 −5.669; −0.72 −4.242; −0.22 −1.650; 0.28 0.285; 0.78 1.930; 1.28 −0.673; 1.78 −6.114; 2.28 −6.627; 2.78 −4.213; 3.28 −1.437; 3.78 −3.031; 4.28 −3.598; 4.78 −2.813; 5.28 −3.107; 5.78 −2.346; 6.28 −0.726; 6.78 −0.621; 7.28 −5.171; 7.78 −6.700; 8.28 −3.310; 8.78 −0.781; 9.28 −2.320; 9.78 −4.016; 10.28 −2.072; 10.78 −5.581; 11.28 −2.833; 11.78 1.418; 12.28 3.907; 12.78 4.463; 13.28 4.588; 13.78 4.615; 14.28 4.621; 14.78 4.622; 15.28 4.622; 15.78 4.622; 16.28 4.622; 16.78 4.622; 17.28 4.622; 17.78 4.622; 18.28 4.622
```

The vacuum level, read 1.5 Å from the cell's edge, is 4.940 eV below the slab and 4.622 above it. It changes by 0.000 eV over the next 0.7 Å inward.

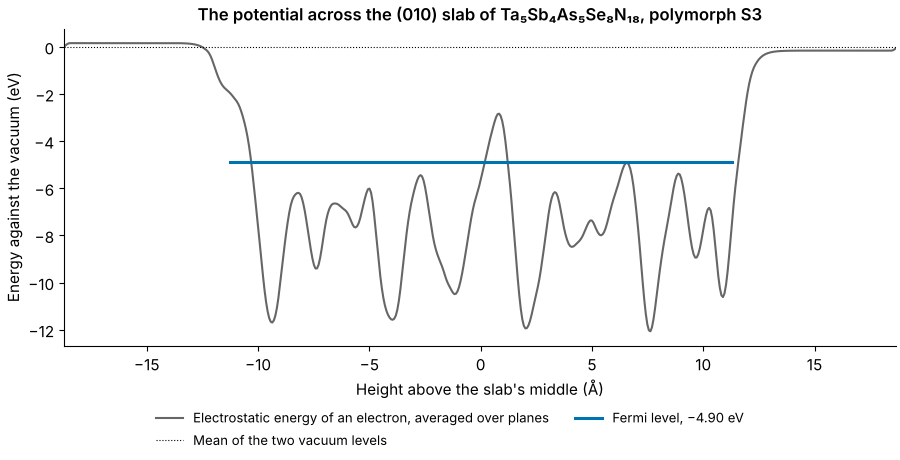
The potential across the (010) slab in r²SCAN+rVV10, with its Fermi level. The step at the cell's edge is the dipole correction.

```
 E-fermi :  -0.1232     XC(G=0):  -5.9721     alpha+bet : -5.1019
```

The slab's Fermi level is −0.123 eV, so its work function is 5.06 and 4.75 eV below and above.

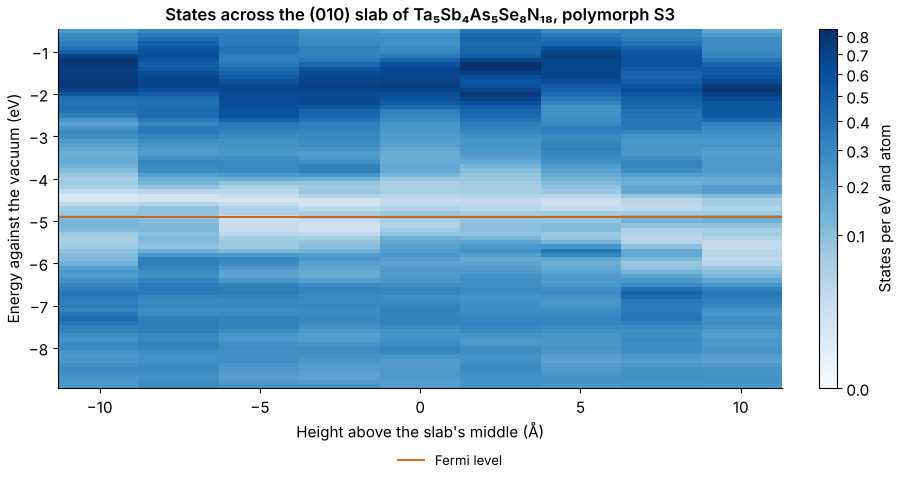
The density of states in slices across the (010) slab in r²SCAN+rVV10, counting only what lies within the atoms' spheres, with each atom shared between its two nearest slices. It comes from a 9×2×1 mesh with each level broadened by a Gaussian of 0.1 eV, so edges are blurred and a wide band can show false dips. The colour scale is stretched at its low end, so that faint states show.

To test the mesh, the starting geometry of (012) is run on 9×1×1 and on 12×2×1. The Fermi level and the planar averages, on each in turn:

```
 E-fermi :  -1.2828     XC(G=0):  -4.6925     alpha+bet : -3.9631

−16.12 3.345; −14.62 3.346; −13.12 3.345; −11.62 3.221; −10.12 0.148; −8.62 1.155; −7.12 0.918; −5.62 −4.650; −4.12 −1.193; −2.62 −8.636; −1.12 −1.183; 0.38 −6.681; 1.88 −1.421; 3.38 −6.344; 4.88 −2.092; 6.38 −4.365; 7.88 −1.644; 9.38 −0.390; 10.88 3.796; 12.38 4.151; 13.88 4.155; 15.38 4.156

 E-fermi :  -1.3135     XC(G=0):  -4.6925     alpha+bet : -3.9629

−16.12 3.367; −14.62 3.368; −13.12 3.367; −11.62 3.244; −10.12 0.171; −8.62 1.181; −7.12 0.949; −5.62 −4.615; −4.12 −1.176; −2.62 −8.627; −1.12 −1.187; 0.38 −6.699; 1.88 −1.445; 3.38 −6.370; 4.88 −2.112; 6.38 −4.384; 7.88 −1.664; 9.38 −0.410; 10.88 3.777; 12.38 4.132; 13.88 4.137; 15.38 4.137
```

The work function is 3.750 − (−1.283) = 5.033 eV on the first, and 3.752 − (−1.313) = 5.065 on the second.

## Result and limits

In r²SCAN+rVV10 the work function is 4.67 and 5.56 eV on the two sides of (012) and 5.06 and 4.74 eV on the two sides of (010). On (012) a finer mesh changes it by 0.03 eV. Where a face was relaxed in DFT, its error bar adds that to its last step's change in quadrature, and leaves out the slab's thickness and the functional. The faces are clean and in vacuum. Water, adsorbates or another termination add dipoles, which would move these levels. Spin–orbit coupling is left out. (010) is at PET-MAD's geometry, and has no error bar.

Further known sources of error: an incomplete relaxation.
